# Growing a film: the amorphous limit and substrates: SrCuHg3Au2I12, polymorph S514

The nominal charges in SrCuHg3Au2I12 are Sr +2, Cu +2, Hg +2, Au +1 and I -1.

Five copies of S1, of 114 atoms each, were melted in the learned potential at 1600 K, which is superheated and no melting point, and held there for 8 ps. Each liquid was relaxed as it stood, and also cooled from 1200 to 320 K at 27.5 K/ps and then relaxed.

To melt it, the crystal was expanded and heated in steps. The slowest element's mean square displacement in each step, as the median of the five, and then in each held liquid over its second half:
```
1200 K  3.09 Å²
1600 K  5.63 Å²
in the liquids: 11.7 12.8 15.4 8.8 9.3 Å²
```

Energies in meV/atom at 0 K. Strongest Bragg peak (S1 has 0.68; above 0.5 not counted as a glass). Share of the nominal anions bonded to another one.
```
melt  quench   E - E(S1)  V/V(S1)  Bragg peak  paired anions
   1  at once      +70.8     1.08        0.16           0.18
   2  at once      +54.5     1.09        0.17           0.17
   3  at once      +67.8     1.09        0.13           0.10
   4  at once      +70.2     1.08        0.24           0.17
   5  at once      +69.2     1.07        0.15           0.14
   1  cooled       +56.7     1.10        0.12           0.12
   2  cooled       +56.1     1.06        0.21           0.14
   3  cooled       +63.1     1.11        0.20           0.17
   4  cooled       +57.4     1.10        0.19           0.12
   5  cooled       +65.7     1.11        0.21           0.12
at once: 5 glasses, lowest +54.5, mean +66.5, standard deviation 6.8
cooled: 5 glasses, lowest +56.1, mean +59.8, standard deviation 4.3
```

The samples are small and were cooled in picoseconds, so a real amorphous film would lie lower, and the limit is an upper bound. The standard deviation is between melts, and leaves out the error of the potential. Only lattices were compared, with nothing calculated of the interface or of reactions at it. Matches in large cells often arise by chance. The glasses have more bonds between anions than the crystal, so they aren't quite the same compound in another arrangement.

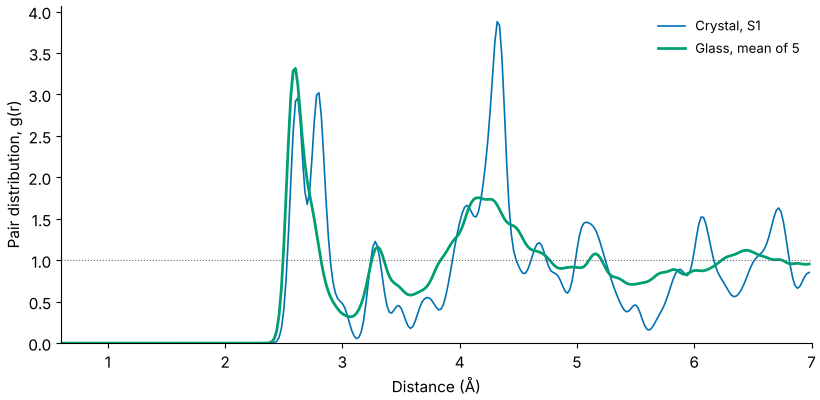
The pair distribution of all atoms in S1 and in the cooled glasses, broadened by 0.05 Å.

Each close polymorph's matches follow. Planes are indexed in the conventional cell on the first line, and a positive strain stretches the film.

```
S514: P1, a b c 4.354 8.237 20.542, angles 79.7 88.9 79.8, from DFT
substrate  face        film plane  cells, film:substrate  area (Å²)  film's strains (%)
Cu         (1 1 1)     (0 0 1)                      2:13       71.4  +2.85 -1.71
LiF        (0 0 1)     (0 0 1)                       2:9       71.2  +2.94 -2.06
substrates that match: 2 of 29
```

```
S1: P1, a b c 4.432 15.513 21.203, angles 82.1 89.7 89.7, from DFT
substrate  face        film plane  cells, film:substrate  area (Å²)  film's strains (%)
Cu         (1 1 1)     (0 0 1)                      1:12       65.9  -1.54 -2.67
BaF2       (1 1 1)     (0 0 1)                       1:4       65.8  -1.56 -2.70
substrates that match: 2 of 29
```

```
S708: P1, a b c 8.673 13.453 14.545, angles 114.6 106.0 90.4, from DFT
substrate  face        film plane  cells, film:substrate  area (Å²)  film's strains (%)
KCl        (0 0 1)     (0 0 1)                       1:6      116.5  +1.63 -1.79
BaF2       (0 0 1)     (0 0 1)                       1:6      114.1  +0.58 -2.81
substrates that match: 2 of 29
```

```
S2: P1, a b c 4.426 15.576 21.134, angles 97.7 91.9 91.3, from DFT
substrate  face        film plane  cells, film:substrate  area (Å²)  film's strains (%)
BaF2       (1 1 0)     (0 1 -1)                      1:4      107.5  +1.96 -2.74
substrates that match: 1 of 29
```

```
F1: P1, a b c 4.441 15.289 21.426, angles 83.9 89.4 89.8, from DFT, at this ordering's positions with shared sites taken as one
substrate  face        film plane  cells, film:substrate  area (Å²)  film's strains (%)
Cu         (1 1 1)     (0 0 1)                      1:12       65.9  -1.16 -1.83
BaF2       (1 1 1)     (0 0 1)                       1:4       65.8  -1.18 -1.86
KCl        (0 0 1)     (0 1 0)                       1:5       97.0  +2.90 -0.88
substrates that match: 3 of 29
```

```
F1-1: P1, a b c 4.448 15.089 21.594, angles 82.1 87.2 87.5, from DFT
substrate  face        film plane  cells, film:substrate  area (Å²)  film's strains (%)
BaF2       (1 1 0)     (0 1 1)                       1:4      107.5  +0.52 -2.20
Cu         (1 1 1)     (0 1 1)                      1:20      109.8  +2.52 -2.08
substrates that match: 2 of 29
```

```
S65: P1, a b c 4.402 16.291 21.652, angles 104.5 94.9 92.5, from DFT
substrate  face        film plane  cells, film:substrate  area (Å²)  film's strains (%)
Cu         (1 1 1)     (0 1 0)                      1:17       93.3  -0.05 -1.67
substrates that match: 1 of 29
```

```
S46: P1, a b c 4.403 16.084 21.553, angles 104.0 95.6 90.1, from DFT
substrate  face        film plane  cells, film:substrate  area (Å²)  film's strains (%)
Cu         (1 1 1)     (0 1 0)                      1:17       93.3  -0.17 -1.00
substrates that match: 1 of 29
```

```
S12: P1, a b c 4.408 16.060 21.421, angles 104.3 95.1 91.4, from DFT
substrate  face        film plane  cells, film:substrate  area (Å²)  film's strains (%)
Cu         (1 1 1)     (0 1 0)                      1:17       93.3  +0.61 -1.37
substrates that match: 1 of 29
```

```
S5: P1, a b c 4.405 16.272 21.214, angles 105.2 94.8 90.2, from DFT
substrate  face        film plane  cells, film:substrate  area (Å²)  film's strains (%)
Cu         (1 1 1)     (0 1 0)                      1:17       93.3  +1.62 -1.37
substrates that match: 1 of 29
```

```
S44: P1, a b c 4.415 16.056 21.635, angles 76.2 84.3 90.0, from DFT
substrate  face        film plane  cells, film:substrate  area (Å²)  film's strains (%)
Cu         (1 1 1)     (0 1 0)                      1:17       93.3  -0.57 -1.24
substrates that match: 1 of 29
```

```
S95: P1, a b c 4.425 15.828 21.458, angles 80.5 85.8 83.6, from DFT
substrate  face        film plane  cells, film:substrate  area (Å²)  film's strains (%)
BaF2       (1 1 0)     (0 1 1)                       1:4      107.5  +0.83 -1.53
Cu         (1 1 1)     (0 1 0)                      1:17       93.3  +0.90 -2.33
substrates that match: 2 of 29
```

```
S4: P1, a b c 4.408 16.617 20.791, angles 103.5 93.1 94.1, from DFT
substrate  face        film plane  cells, film:substrate  area (Å²)  film's strains (%)
Cu         (1 1 1)     (0 1 -1)                     1:19      104.3  +2.79 -1.08
substrates that match: 1 of 29
```

```
S59: P1, a b c 4.415 16.085 21.636, angles 77.0 85.6 89.8, from DFT
substrate  face        film plane  cells, film:substrate  area (Å²)  film's strains (%)
Cu         (1 1 1)     (0 1 1)                      1:19      104.3  +1.11 -1.90
substrates that match: 1 of 29
```

```
S9: P1, a b c 4.414 16.199 21.429, angles 75.8 84.6 89.7, from DFT
substrate  face        film plane  cells, film:substrate  area (Å²)  film's strains (%)
Cu         (1 1 1)     (0 1 0)                      1:17       93.3  +0.43 -1.32
substrates that match: 1 of 29
```

Those substrates' conventional cells, in Å, as relaxed in r²SCAN+rVV10:
```
Cu       Fm-3m     3.561 3.561 3.561
LiF      Fm-3m     3.977 3.977 3.977
BaF2     Fm-3m     6.166 6.166 6.166
KCl      Fm-3m     6.230 6.230 6.230
```
